# The search for the structures of Sr5Ge2Cl2

The nominal charges in Sr5Ge2Cl2 are Sr +2, Ge -4 and Cl -1. A search relaxed 30242 starts, in cells of up to 54 atoms, and found 2257 distinct states, numbered from the lowest. These energies come from a learned interatomic potential, not from DFT, and are for static structures at zero pressure. They are in meV per atom above the lowest state. A structure is given by its space group, its conventional cell in Å and degrees, and one atom of each site, with its Wyckoff position and fractional coordinates. Wave vectors and meshes refer to the primitive cell that was calculated, which isn't always the one printed. An atom's neighbours are those within 1.2 times the distance of its nearest, with each distance scaled by the two atoms' covalent radii, and any within the sum of those radii.

## The course of the search

Of the states, 18 lie within 5 meV/atom of the lowest, 26 within 10, 66 within 25, 566 within 50 and 1457 within 100. After the first search, 3 more lineages each began from starts of their own, and then all were merged. Before the merger the first search ended at 0.0 meV/atom, and the others at 0.0, 0.0 and 0.0. Of the single starts from known types or random cells, 4 relaxed straight to the lowest state, or were merged with one that did; a search can also get there by changing other states. Within 50 meV/atom of it, starts reached 566 states, 350 of them only once and 50 twice. By the Chao1 estimate about 1198 more in that range were missed.

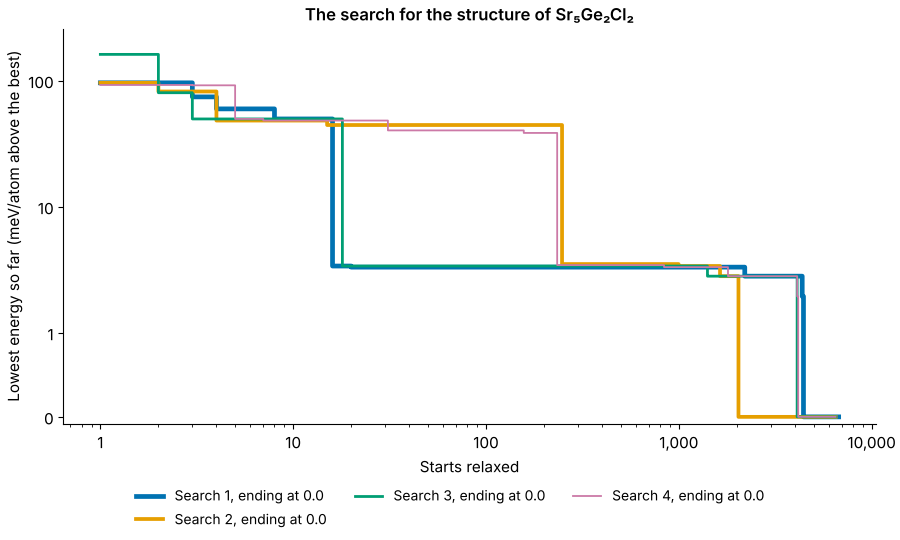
The lowest energy against the number of starts in 4 independent searches, which ended at 0.0, 0.0, 0.0 and 0.0 meV/atom above the lowest state. They were then merged, and 3,960 more starts, not shown, found nothing lower. The energy axis is linear up to 1 meV/atom and logarithmic above.

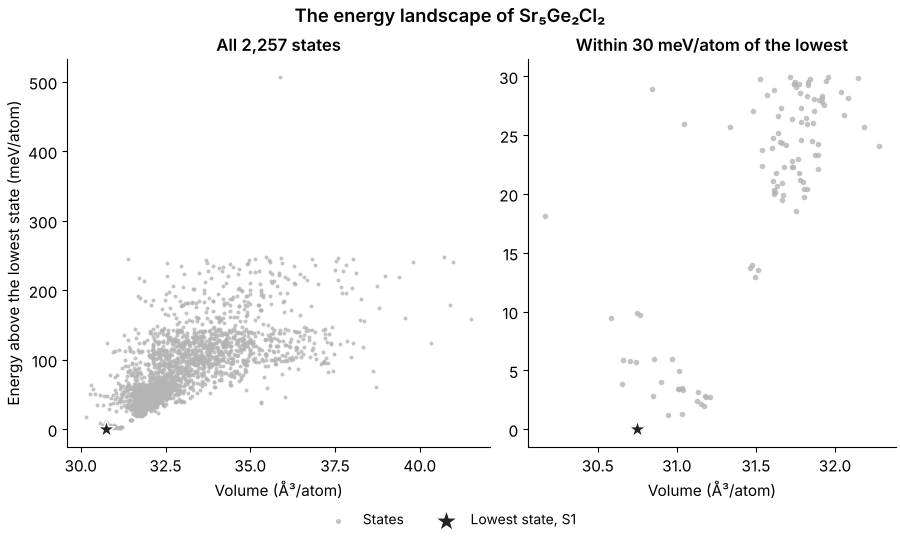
The energy and volume of the 2,257 states that the search relaxed fully, of which 107 lie within 30 meV/atom of the lowest. The lowest, S1, has space group Pcca and 30.75 Å³/atom. Only the lower starts were followed to the end, so high states are under-counted.

## The low-lying structures

S1, with 36 atoms in the cell that was calculated:
Pcca; a 9.059, b 7.520, c 16.249, α 90.0, β 90.0, γ 90.0
Sr 4c 0.000 0.343 0.750
Sr 8f 0.385 0.205 0.616
Sr 4d 0.750 0.000 0.574
Sr 4e 0.750 0.500 0.545
Ge 8f 0.053 0.236 0.566
Cl 8f 0.170 0.290 0.296
Sr has 5 or 6 Ge/Cl at 3.02–3.46 Å.
Volume 30.75 Å³/atom. Energy 0.0 meV/atom.
By those neighbours, the Sr polyhedra share corners, edges and faces with one another and form a three-dimensional network. All the bonds between cations and anions together form a three-dimensional network.

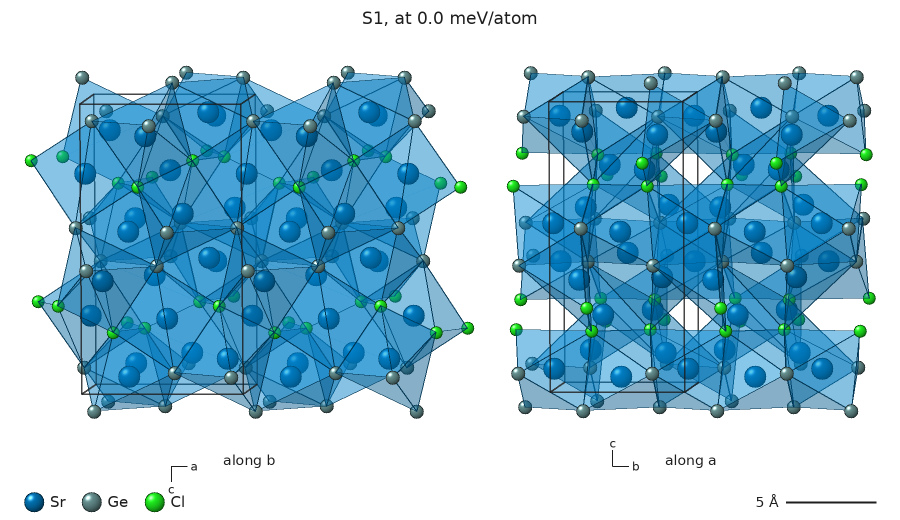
S1, at 0.0 meV/atom, seen along b (left) and along a (right), with its conventional cell outlined. Polyhedra are drawn round Sr.

S2, with 36 atoms in the cell that was calculated:
P21; a 7.526, b 9.020, c 16.422, α 90.0, β 92.2, γ 90.0
Sr 2a 0.811 0.378 0.132
Sr 2a 0.508 0.221 0.800
Sr 2a 0.737 0.608 0.865
Sr 2a 0.992 0.766 0.182
Sr 2a 0.809 0.113 0.633
Sr 2a 0.676 0.993 0.998
Sr 2a 0.262 0.383 0.635
Sr 2a 0.991 0.725 0.683
Sr 2a 0.490 0.769 0.700
Sr 2a 0.323 0.997 0.502
Ge 2a 0.735 0.049 0.185
Ge 2a 0.775 0.942 0.816
Ge 2a 0.223 0.050 0.684
Ge 2a 0.267 0.942 0.315
Cl 2a 0.302 0.162 0.955
Cl 2a 0.266 0.818 0.046
Cl 2a 0.738 0.173 0.454
Cl 2a 0.695 0.829 0.545
Sr has 5 or 6 Ge/Cl at 2.99–3.65 Å (uncounted ones from 3.58).
Volume 30.94 Å³/atom. Energy +1.3 meV/atom.
By those neighbours, the Sr polyhedra share corners, edges and faces with one another and form a three-dimensional network. All the bonds between cations and anions together form a three-dimensional network.

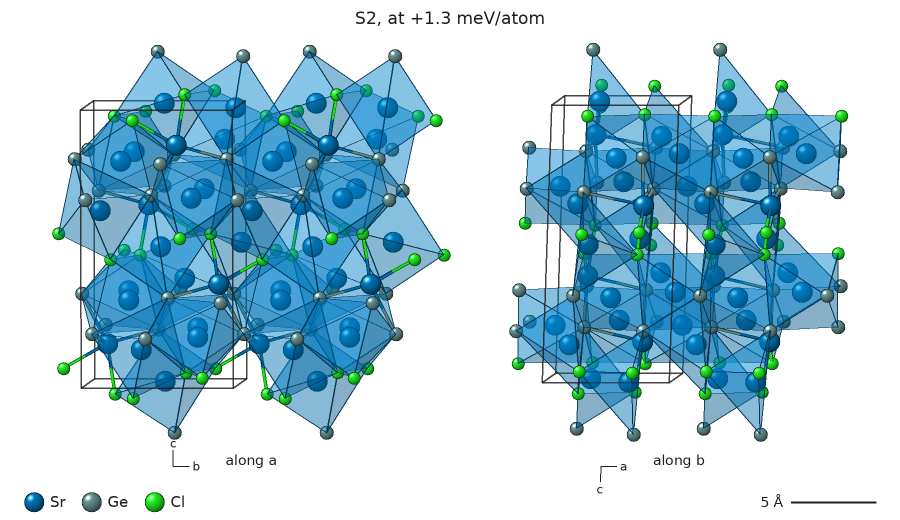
S2, at +1.3 meV/atom, seen along a (left) and along b (right), with its conventional cell outlined. Polyhedra are drawn round Sr where four to nine neighbours enclose it.

S3, with 36 atoms in the cell that was calculated:
P21/c; a 7.546, b 9.004, c 16.461, α 90.0, β 92.7, γ 90.0
Sr 4e 0.810 0.117 0.382
Sr 4e 0.728 0.612 0.615
Sr 4e 0.990 0.774 0.935
Sr 4e 0.511 0.276 0.051
Sr 4e 0.314 0.499 0.752
Ge 4e 0.223 0.445 0.935
Ge 4e 0.271 0.946 0.065
Cl 4e 0.311 0.334 0.206
Cl 4e 0.250 0.822 0.797
Sr has 5 or 6 Ge/Cl at 2.99–3.54 Å.
Volume 31.03 Å³/atom. Energy +1.3 meV/atom.
By those neighbours, the Sr polyhedra share corners, edges and faces with one another and form a three-dimensional network. All the bonds between cations and anions together form a three-dimensional network.

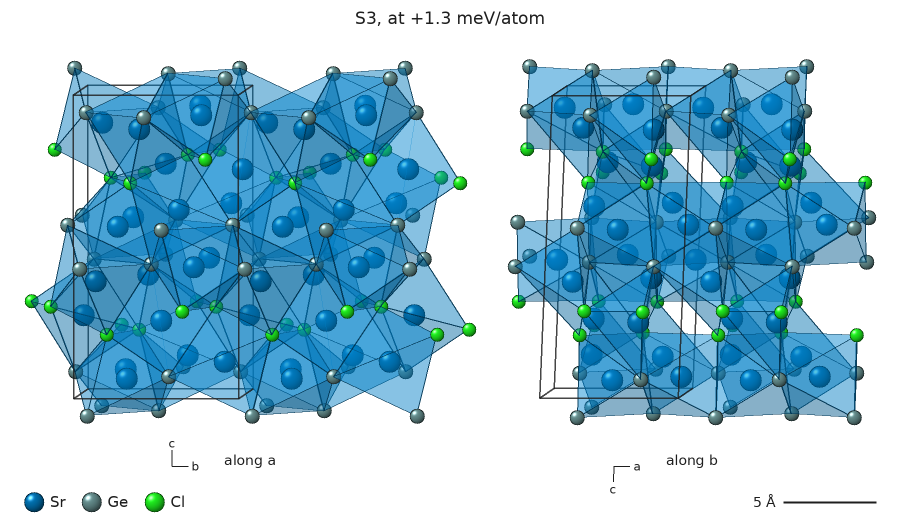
S3, at +1.3 meV/atom, seen along a (left) and along b (right), with its conventional cell outlined. Polyhedra are drawn round Sr.

S4, with 36 atoms in the cell that was calculated:
P21/c; a 16.626, b 8.922, c 7.580, α 90.0, β 93.6, γ 90.0
Sr 4e 0.059 0.782 0.514
Sr 4e 0.250 0.010 0.777
Sr 4e 0.448 0.279 0.490
Sr 4e 0.380 0.889 0.298
Sr 4e 0.113 0.389 0.701
Ge 4e 0.433 0.946 0.721
Ge 4e 0.064 0.057 0.780
Cl 4e 0.290 0.334 0.652
Cl 4e 0.204 0.679 0.780
Sr has 5 or 6 Ge/Cl at 2.99–3.51 Å.
Volume 31.17 Å³/atom. Energy +1.9 meV/atom.
By those neighbours, the Sr polyhedra share corners, edges and faces with one another and form a three-dimensional network. All the bonds between cations and anions together form a three-dimensional network.

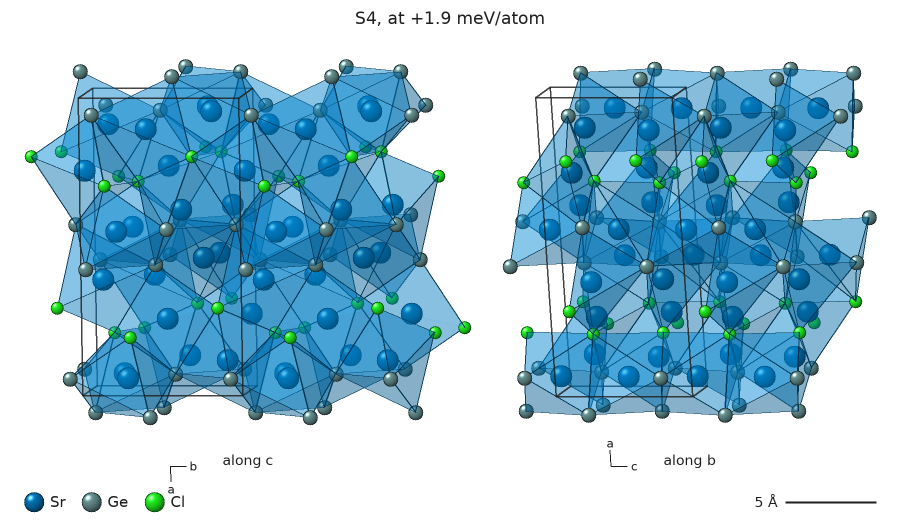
S4, at +1.9 meV/atom, seen along c (left) and along b (right), with its conventional cell outlined. Polyhedra are drawn round Sr.

S5, with 36 atoms in the cell that was calculated:
P1; a 7.571, b 12.616, c 12.617, α 90.2, β 105.0, γ 105.0
Sr 0.789 0.465 0.641
Sr 0.297 0.442 0.676
Sr 0.722 0.278 0.225
Sr 0.208 0.612 0.286
Sr 0.708 0.581 0.317
Sr 0.346 0.850 0.919
Sr 0.659 0.330 0.897
Sr 0.221 0.520 0.983
Sr 0.160 0.192 0.034
Sr 0.828 0.710 0.055
Sr 0.797 0.971 0.147
Sr 0.289 0.936 0.170
Sr 0.784 0.768 0.729
Sr 0.204 0.103 0.778
Sr 0.704 0.073 0.808
Sr 0.328 0.350 0.415
Sr 0.669 0.837 0.402
Sr 0.284 0.025 0.473
Sr 0.169 0.697 0.541
Sr 0.846 0.214 0.555
Ge 0.962 0.928 0.941
Ge 0.535 0.113 0.014
Ge 0.035 0.309 0.818
Ge 0.464 0.734 0.136
Ge 0.965 0.431 0.439
Ge 0.537 0.618 0.516
Ge 0.037 0.811 0.322
Ge 0.462 0.236 0.633
Cl 0.887 0.479 0.100
Cl 0.387 0.395 0.184
Cl 0.663 0.563 0.845
Cl 0.129 0.646 0.771
Cl 0.822 0.980 0.613
Cl 0.322 0.908 0.685
Cl 0.628 0.066 0.351
Cl 0.161 0.140 0.268
Sr has 5 or 6 Ge/Cl at 3.00–3.52 Å.
Volume 31.15 Å³/atom. Energy +2.2 meV/atom.
By those neighbours, the Sr polyhedra share corners, edges and faces with one another and form a three-dimensional network. All the bonds between cations and anions together form a three-dimensional network.

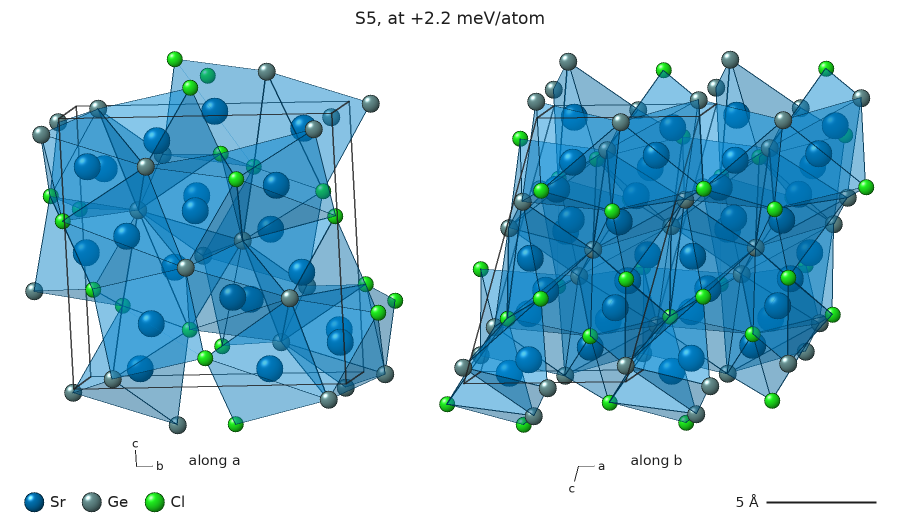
S5, at +2.2 meV/atom, seen along a (left) and along b (right), with its conventional cell outlined. Polyhedra are drawn round Sr.

S6, with 54 atoms in the cell that was calculated:
P1; a 7.578, b 12.596, c 18.886, α 103.5, β 93.4, γ 104.8
Sr 0.205 0.998 0.615
Sr 0.792 0.185 0.709
Sr 0.135 0.673 0.716
Sr 0.540 0.488 0.624
Sr 0.914 0.847 0.873
Sr 0.433 0.888 0.891
Sr 0.423 0.816 0.467
Sr 0.901 0.774 0.446
Sr 0.332 0.167 0.833
Sr 0.696 0.840 0.672
Sr 0.864 0.330 0.279
Sr 0.462 0.516 0.371
Sr 0.801 0.004 0.388
Sr 0.205 0.817 0.295
Sr 0.580 0.184 0.537
Sr 0.099 0.223 0.559
Sr 0.086 0.149 0.129
Sr 0.567 0.110 0.108
Sr 0.021 0.493 0.496
Sr 0.330 0.166 0.333
Sr 0.532 0.660 0.950
Sr 0.127 0.845 0.043
Sr 0.462 0.335 0.052
Sr 0.874 0.149 0.958
Sr 0.244 0.517 0.200
Sr 0.766 0.559 0.221
Sr 0.752 0.487 0.793
Sr 0.233 0.446 0.775
Sr 0.646 0.841 0.170
Sr 0.971 0.493 0.995
Ge 0.778 0.996 0.564
Ge 0.409 0.256 0.692
Ge 0.557 0.676 0.771
Ge 0.927 0.416 0.640
Ge 0.443 0.326 0.227
Ge 0.072 0.585 0.356
Ge 0.224 0.008 0.440
Ge 0.594 0.748 0.310
Ge 0.110 0.658 0.895
Ge 0.739 0.917 0.027
Ge 0.889 0.337 0.103
Ge 0.258 0.077 0.974
Cl 0.607 0.651 0.529
Cl 0.156 0.745 0.576
Cl 0.666 0.031 0.806
Cl 0.108 0.919 0.749
Cl 0.335 0.971 0.197
Cl 0.888 0.083 0.252
Cl 0.332 0.362 0.470
Cl 0.784 0.250 0.415
Cl 0.004 0.302 0.861
Cl 0.560 0.415 0.918
Cl 0.058 0.683 0.138
Cl 0.509 0.588 0.091
Sr has 5 or 6 Ge/Cl at 2.99–3.52 Å.
Volume 31.13 Å³/atom. Energy +2.4 meV/atom.
By those neighbours, the Sr polyhedra share corners, edges and faces with one another and form a three-dimensional network. All the bonds between cations and anions together form a three-dimensional network.

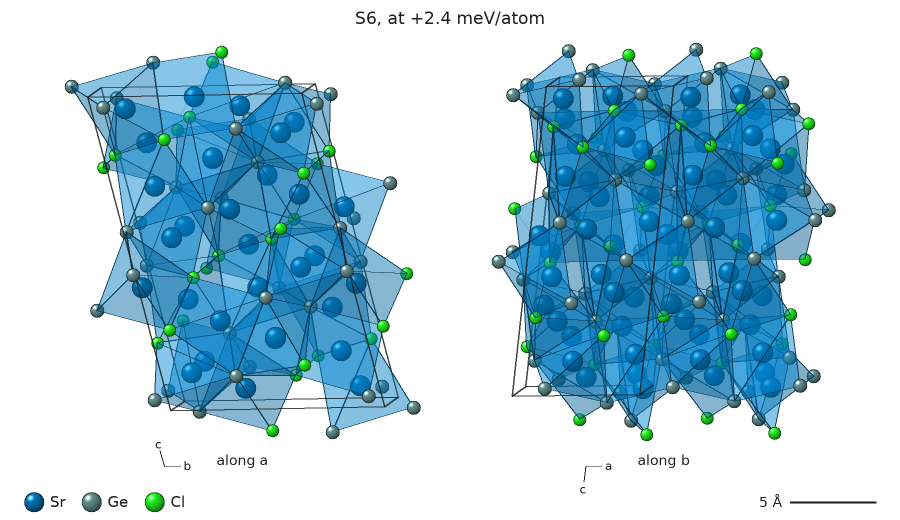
S6, at +2.4 meV/atom, seen along a (left) and along b (right), with its conventional cell outlined. Polyhedra are drawn round Sr.

S7, with 36 atoms in the cell that was calculated:
P1; a 8.897, b 11.712, c 11.722, α 99.3, β 103.6, γ 103.6
Sr 0.608 0.907 0.391
Sr 0.392 0.864 0.851
Sr 0.726 0.254 0.411
Sr 0.268 0.846 0.503
Sr 0.001 0.980 0.755
Sr 0.001 0.978 0.243
Sr 0.262 0.229 0.607
Sr 0.724 0.643 0.520
Sr 0.386 0.084 0.128
Sr 0.615 0.126 0.674
Sr 0.612 0.405 0.892
Sr 0.381 0.362 0.345
Sr 0.727 0.753 0.909
Sr 0.260 0.340 0.993
Sr 0.992 0.510 0.273
Sr 0.997 0.487 0.745
Sr 0.261 0.728 0.106
Sr 0.735 0.150 0.029
Sr 0.390 0.582 0.630
Sr 0.604 0.624 0.169
Ge 0.367 0.128 0.839
Ge 0.628 0.914 0.126
Ge 0.627 0.857 0.680
Ge 0.366 0.073 0.396
Ge 0.364 0.629 0.341
Ge 0.624 0.413 0.623
Ge 0.626 0.359 0.182
Ge 0.364 0.573 0.894
Cl 0.075 0.397 0.497
Cl 0.915 0.762 0.365
Cl 0.076 0.730 0.661
Cl 0.905 0.111 0.557
Cl 0.080 0.888 0.990
Cl 0.904 0.291 0.878
Cl 0.090 0.200 0.143
Cl 0.903 0.612 0.054
Sr has 5 or 6 Ge/Cl at 2.99–3.58 Å (uncounted ones from 3.65).
Volume 31.19 Å³/atom. Energy +2.7 meV/atom.
By those neighbours, the Sr polyhedra share corners, edges and faces with one another and form a three-dimensional network. All the bonds between cations and anions together form a three-dimensional network.

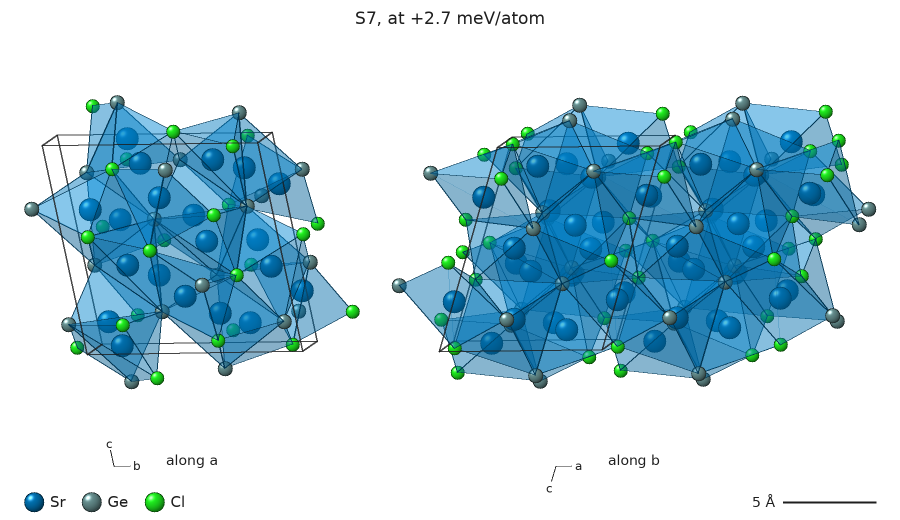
S7, at +2.7 meV/atom, seen along a (left) and along b (right), with its conventional cell outlined. Polyhedra are drawn round Sr.

S8, with 36 atoms in the cell that was calculated:
P-1; a 8.900, b 11.704, c 11.730, α 99.1, β 103.7, γ 103.6
Sr 2i 0.603 0.660 0.379
Sr 2i 0.392 0.619 0.842
Sr 2i 0.728 0.009 0.399
Sr 2i 0.271 0.601 0.492
Sr 2i 0.006 0.734 0.737
Sr 2i 0.997 0.754 0.264
Sr 2i 0.382 0.836 0.118
Sr 2i 0.614 0.882 0.665
Sr 2i 0.739 0.518 0.905
Sr 2i 0.264 0.095 0.982
Ge 2i 0.371 0.885 0.829
Ge 2i 0.630 0.671 0.117
Ge 2i 0.633 0.615 0.670
Ge 2i 0.370 0.831 0.388
Cl 2i 0.079 0.153 0.489
Cl 2i 0.918 0.517 0.355
Cl 2i 0.094 0.632 0.957
Cl 2i 0.908 0.045 0.865
Sr has 5 or 6 Ge/Cl at 2.99–3.51 Å.
Volume 31.21 Å³/atom. Energy +2.8 meV/atom.
By those neighbours, the Sr polyhedra share corners, edges and faces with one another and form a three-dimensional network. All the bonds between cations and anions together form a three-dimensional network.

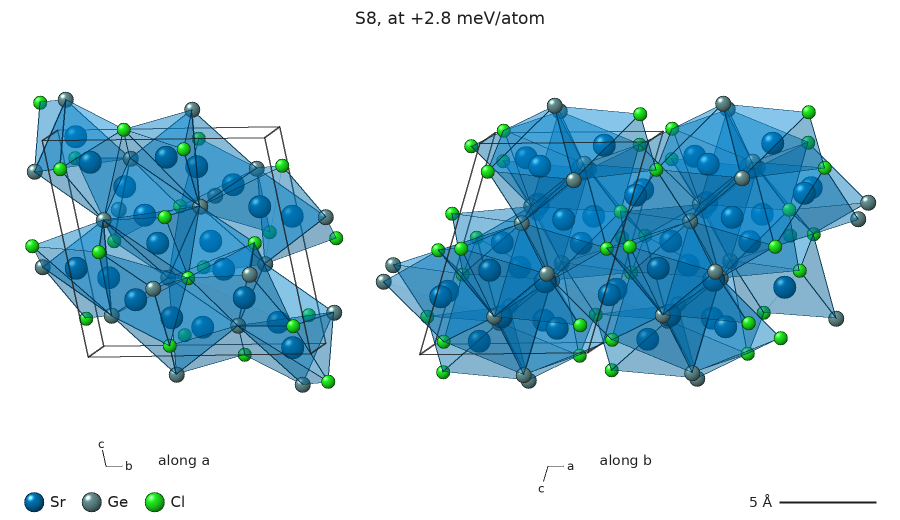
S8, at +2.8 meV/atom, seen along a (left) and along b (right), with its conventional cell outlined. Polyhedra are drawn round Sr.

S9, with 54 atoms in the cell that was calculated:
P1; a 7.508, b 9.040, c 24.767, α 90.0, β 97.7, γ 90.0
Sr 0.915 0.503 0.995
Sr 0.567 0.002 0.994
Sr 0.995 0.115 0.905
Sr 0.317 0.886 0.750
Sr 0.471 0.386 0.902
Sr 0.793 0.615 0.747
Sr 0.659 0.776 0.864
Sr 0.157 0.721 0.866
Sr 0.631 0.222 0.786
Sr 0.129 0.276 0.788
Sr 0.221 0.501 0.658
Sr 0.874 0.003 0.657
Sr 0.300 0.117 0.570
Sr 0.639 0.887 0.415
Sr 0.718 0.389 0.569
Sr 0.225 0.617 0.415
Sr 0.982 0.754 0.523
Sr 0.490 0.751 0.540
Sr 0.957 0.250 0.462
Sr 0.449 0.254 0.444
Sr 0.737 0.502 0.326
Sr 0.053 0.002 0.326
Sr 0.567 0.117 0.237
Sr 0.069 0.889 0.083
Sr 0.152 0.388 0.238
Sr 0.488 0.617 0.083
Sr 0.341 0.755 0.208
Sr 0.833 0.749 0.191
Sr 0.300 0.250 0.112
Sr 0.808 0.256 0.130
Ge 0.891 0.445 0.870
Ge 0.389 0.554 0.781
Ge 0.398 0.054 0.871
Ge 0.896 0.945 0.783
Ge 0.252 0.449 0.535
Ge 0.688 0.555 0.448
Ge 0.723 0.056 0.535
Ge 0.214 0.950 0.448
Ge 0.575 0.450 0.204
Ge 0.068 0.556 0.117
Ge 0.101 0.056 0.204
Ge 0.539 0.950 0.117
Cl 0.857 0.331 0.688
Cl 0.929 0.832 0.964
Cl 0.297 0.176 0.689
Cl 0.488 0.676 0.963
Cl 0.120 0.331 0.356
Cl 0.235 0.833 0.628
Cl 0.699 0.173 0.356
Cl 0.812 0.675 0.628
Cl 0.556 0.333 0.024
Cl 0.670 0.831 0.296
Cl 0.978 0.175 0.024
Cl 0.092 0.673 0.296
Sr has 5 or 6 Ge/Cl at 3.00–3.56 Å (uncounted ones from 3.53).
Volume 30.85 Å³/atom. Energy +2.8 meV/atom.
By those neighbours, the Sr polyhedra share corners, edges and faces with one another and form a three-dimensional network. All the bonds between cations and anions together form a three-dimensional network.

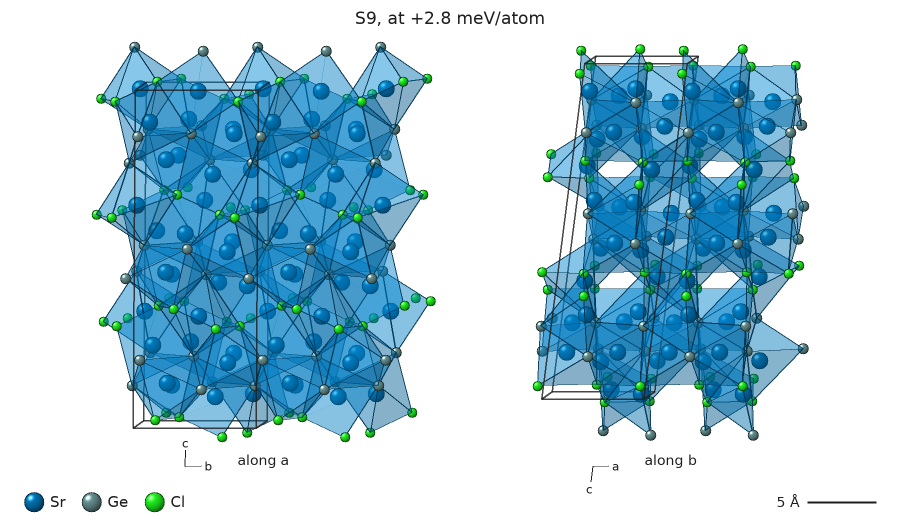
S9, at +2.8 meV/atom, seen along a (left) and along b (right), with its conventional cell outlined. Polyhedra are drawn round Sr.

S10, with 18 atoms in the cell that was calculated:
P21; a 7.578, b 8.950, c 8.885, α 90.0, β 111.4, γ 90.0
Sr 2a 0.343 0.499 0.770
Sr 2a 0.707 0.829 0.887
Sr 2a 0.784 0.608 0.497
Sr 2a 0.829 0.223 0.764
Sr 2a 0.792 0.389 0.111
Ge 2a 0.463 0.166 0.869
Ge 2a 0.965 0.555 0.871
Cl 2a 0.666 0.287 0.406
Cl 2a 0.871 0.944 0.583
Sr has 5 or 6 Ge/Cl at 3.00–3.51 Å.
Volume 31.18 Å³/atom. Energy +2.8 meV/atom.
By those neighbours, the Sr polyhedra share corners, edges and faces with one another and form a three-dimensional network. All the bonds between cations and anions together form a three-dimensional network.

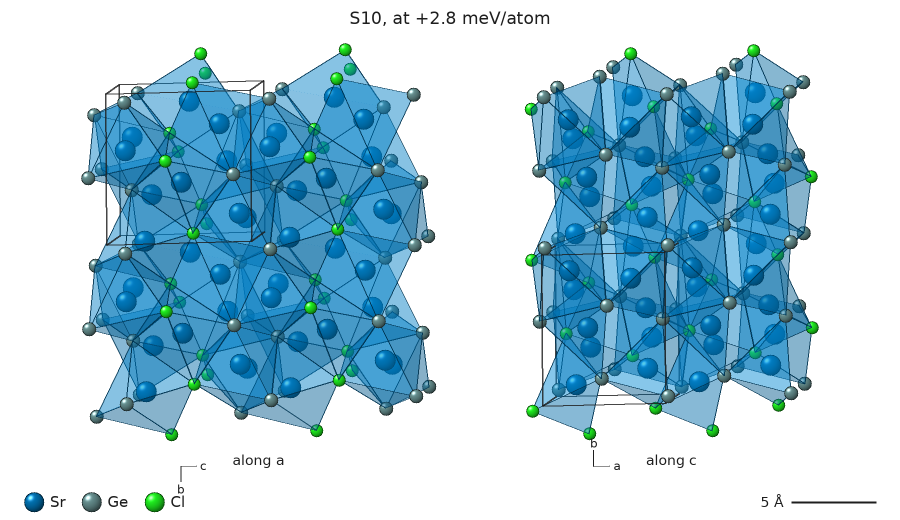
S10, at +2.8 meV/atom, seen along a (left) and along c (right), with its conventional cell outlined. Polyhedra are drawn round Sr.

S11, with 54 atoms in the cell that was calculated:
P1; a 9.397, b 11.682, c 16.260, α 90.8, β 98.2, γ 107.6
Sr 0.336 0.824 0.948
Sr 0.482 0.617 0.094
Sr 0.174 0.703 0.572
Sr 0.323 0.496 0.715
Sr 0.170 0.479 0.904
Sr 0.901 0.461 0.644
Sr 0.496 0.841 0.763
Sr 0.751 0.860 0.023
Sr 0.158 0.826 0.165
Sr 0.833 0.648 0.841
Sr 0.668 0.490 0.281
Sr 0.810 0.283 0.431
Sr 0.508 0.368 0.902
Sr 0.650 0.161 0.051
Sr 0.494 0.146 0.235
Sr 0.238 0.126 0.975
Sr 0.824 0.504 0.098
Sr 0.080 0.524 0.357
Sr 0.485 0.491 0.492
Sr 0.159 0.325 0.167
Sr 0.994 0.155 0.617
Sr 0.144 0.948 0.761
Sr 0.835 0.033 0.238
Sr 0.982 0.826 0.384
Sr 0.822 0.810 0.569
Sr 0.566 0.791 0.309
Sr 0.148 0.171 0.429
Sr 0.416 0.190 0.688
Sr 0.833 0.160 0.841
Sr 0.485 0.002 0.492
Ge 0.165 0.248 0.800
Ge 0.129 0.674 0.765
Ge 0.530 0.646 0.903
Ge 0.491 0.072 0.866
Ge 0.495 0.914 0.133
Ge 0.458 0.341 0.096
Ge 0.859 0.310 0.237
Ge 0.823 0.737 0.199
Ge 0.826 0.579 0.467
Ge 0.787 0.004 0.429
Ge 0.189 0.977 0.568
Ge 0.153 0.402 0.533
Cl 0.149 0.586 0.074
Cl 0.038 0.864 0.963
Cl 0.505 0.708 0.604
Cl 0.625 0.444 0.723
Cl 0.474 0.249 0.403
Cl 0.369 0.526 0.300
Cl 0.844 0.402 0.929
Cl 0.948 0.124 0.033
Cl 0.813 0.943 0.727
Cl 0.693 0.207 0.610
Cl 0.168 0.066 0.257
Cl 0.281 0.786 0.372
Sr has 5 or 6 Ge/Cl at 2.99–3.51 Å (uncounted ones from 3.60).
Volume 31.13 Å³/atom. Energy +3.2 meV/atom.
By those neighbours, the Sr polyhedra share corners, edges and faces with one another and form a three-dimensional network. All the bonds between cations and anions together form a three-dimensional network.

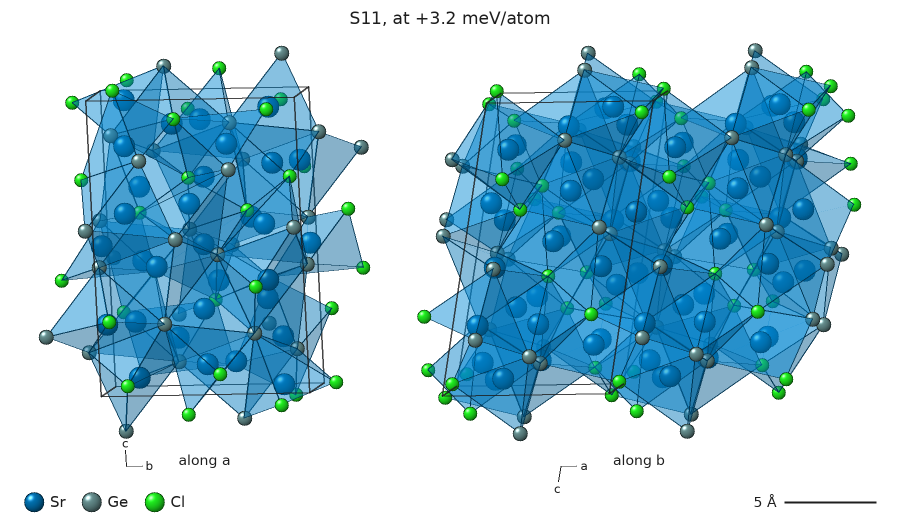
S11, at +3.2 meV/atom, seen along a (left) and along b (right), with its conventional cell outlined. Polyhedra are drawn round Sr.

S12, with 18 atoms in the cell that was calculated:
P21/c; a 8.927, b 8.833, c 7.576, α 90.0, β 110.7, γ 90.0
Sr 4e 0.606 0.281 0.041
Sr 4e 0.734 0.890 0.913
Sr 2c 0.000 0.500 0.000
Ge 4e 0.632 0.555 0.784
Cl 4e 0.922 0.165 0.855
Sr has 5 or 6 Ge/Cl at 2.99–3.45 Å.
Volume 31.04 Å³/atom. Energy +3.3 meV/atom.
By those neighbours, the Sr polyhedra share corners, edges and faces with one another and form a three-dimensional network. All the bonds between cations and anions together form a three-dimensional network.

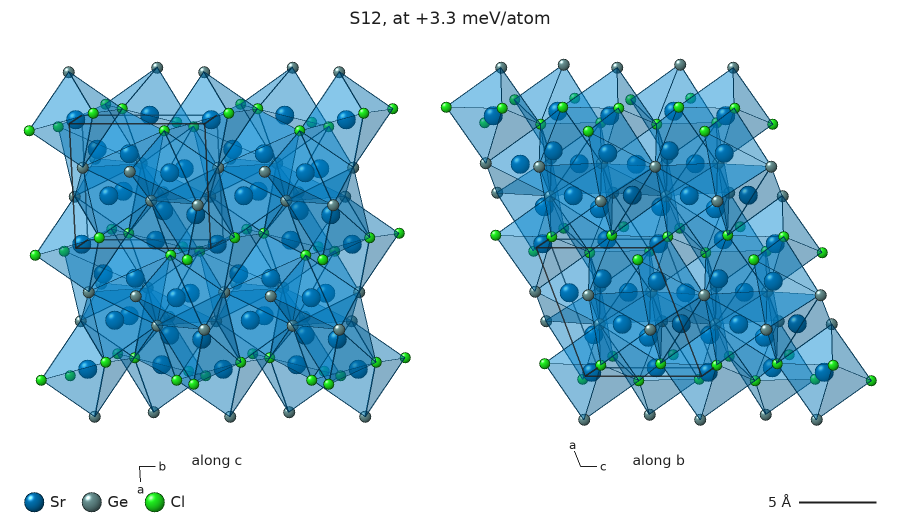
S12, at +3.3 meV/atom, seen along c (left) and along b (right), with its conventional cell outlined. Polyhedra are drawn round Sr.

S13, with 18 atoms in the cell that was calculated:
P21/c; a 8.902, b 8.879, c 7.549, α 90.0, β 110.7, γ 90.0
Sr 4e 0.392 0.780 0.959
Sr 4e 0.266 0.390 0.088
Sr 2a 0.000 0.000 0.000
Ge 4e 0.369 0.055 0.215
Cl 4e 0.082 0.668 0.132
Sr has 5 or 6 Ge/Cl at 3.00–3.46 Å.
Volume 31.01 Å³/atom. Energy +3.4 meV/atom.
By those neighbours, the Sr polyhedra share corners, edges and faces with one another and form a three-dimensional network. All the bonds between cations and anions together form a three-dimensional network.

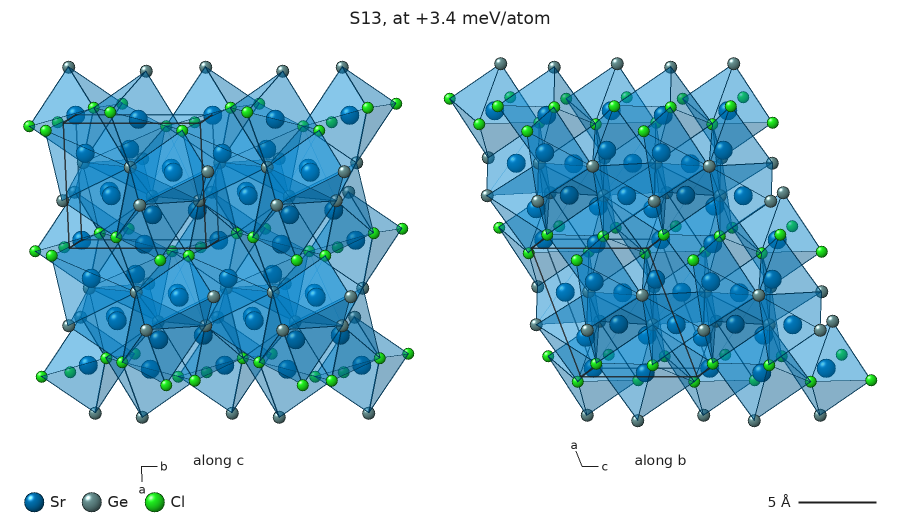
S13, at +3.4 meV/atom, seen along c (left) and along b (right), with its conventional cell outlined. Polyhedra are drawn round Sr.

S14, with 18 atoms in the cell that was calculated:
P21/c; a 8.888, b 8.915, c 7.538, α 90.0, β 110.8, γ 90.0
Sr 4e 0.110 0.279 0.041
Sr 4e 0.767 0.389 0.588
Sr 2d 0.500 0.000 0.500
Ge 4e 0.869 0.055 0.715
Cl 4e 0.415 0.170 0.880
Sr has 5 or 6 Ge/Cl at 3.00–3.55 Å.
Volume 31.02 Å³/atom. Energy +3.4 meV/atom.
By those neighbours, the Sr polyhedra share corners, edges and faces with one another and form a three-dimensional network. All the bonds between cations and anions together form a three-dimensional network.

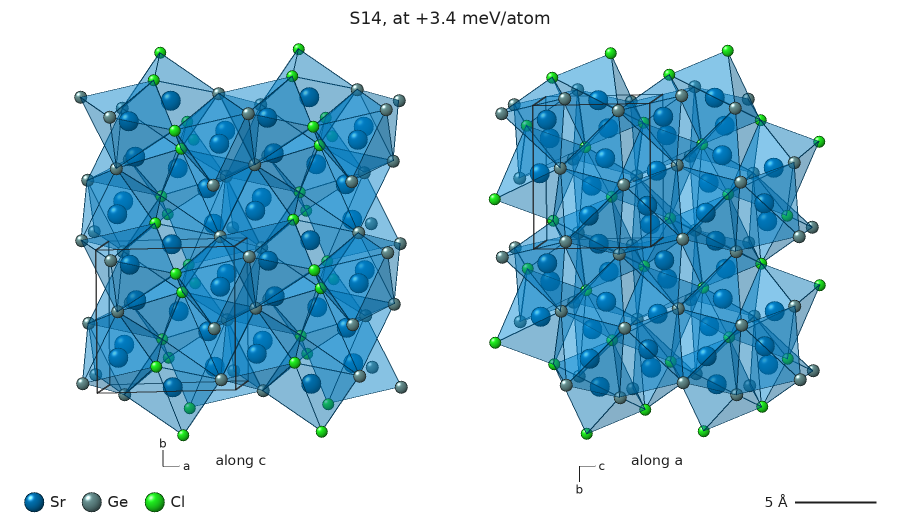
S14, at +3.4 meV/atom, seen along c (left) and along a (right), with its conventional cell outlined. Polyhedra are drawn round Sr.

S15, with 18 atoms in the cell that was calculated:
P21/c; a 8.880, b 8.947, c 7.531, α 90.0, β 111.0, γ 90.0
Sr 4e 0.888 0.279 0.958
Sr 4e 0.233 0.111 0.911
Sr 2d 0.500 0.500 0.000
Ge 4e 0.130 0.444 0.786
Cl 4e 0.587 0.328 0.609
Sr has 4 to 6 Ge/Cl at 3.01–3.49 Å.
Volume 31.03 Å³/atom. Energy +3.5 meV/atom.
By those neighbours, the Sr polyhedra share corners, edges and faces with one another and form a three-dimensional network. All the bonds between cations and anions together form a three-dimensional network.

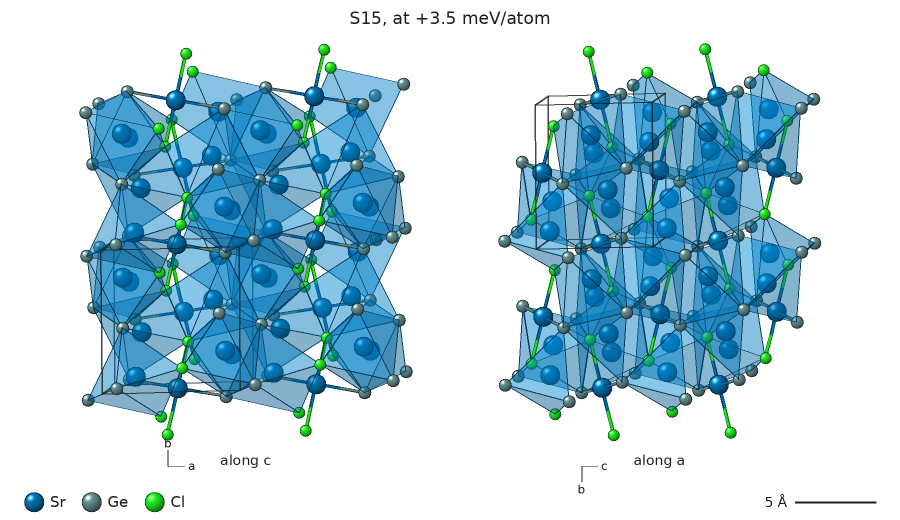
S15, at +3.5 meV/atom, seen along c (left) and along a (right), with its conventional cell outlined. Polyhedra are drawn round Sr where four to nine neighbours enclose it.

S16, with 36 atoms in the cell that was calculated:
Iba2; a 7.436, b 18.062, c 16.435, α 90.0, β 90.0, γ 90.0
Sr 8c 0.329 0.877 0.252
Sr 8c 0.795 0.183 0.619
Sr 8c 0.801 0.071 0.885
Sr 4a 0.000 0.000 0.073
Sr 4b 0.500 0.000 0.046
Sr 8c 0.509 0.240 0.446
Ge 8c 0.746 0.349 0.568
Ge 8c 0.272 0.402 0.435
Cl 8c 0.788 0.287 0.295
Cl 8c 0.285 0.040 0.207
Sr has 5 or 6 Ge/Cl at 3.00–3.51 Å.
Volume 30.66 Å³/atom. Energy +3.9 meV/atom.
By those neighbours, the Sr polyhedra share corners, edges and faces with one another and form a three-dimensional network. All the bonds between cations and anions together form a three-dimensional network.

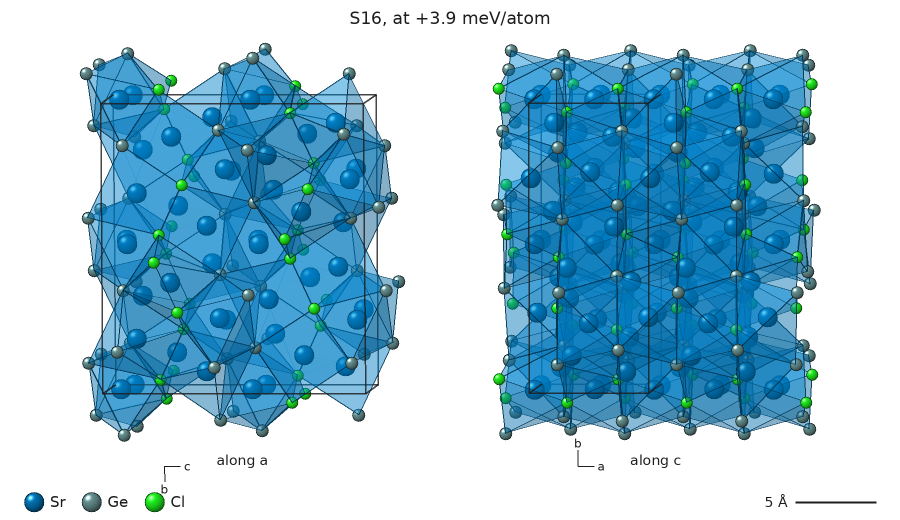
S16, at +3.9 meV/atom, seen along a (left) and along c (right), with its conventional cell outlined. Polyhedra are drawn round Sr.

S17, with 54 atoms in the cell that was calculated:
P1; a 7.488, b 9.010, c 24.934, α 90.2, β 97.3, γ 90.0
Sr 0.064 0.504 0.004
Sr 0.548 0.994 0.003
Sr 0.098 0.887 0.093
Sr 0.598 0.113 0.247
Sr 0.614 0.612 0.093
Sr 0.061 0.383 0.249
Sr 0.823 0.229 0.129
Sr 0.323 0.273 0.134
Sr 0.862 0.772 0.213
Sr 0.358 0.725 0.206
Sr 0.574 0.497 0.337
Sr 0.221 0.997 0.337
Sr 0.681 0.881 0.427
Sr 0.291 0.107 0.580
Sr 0.132 0.612 0.425
Sr 0.830 0.378 0.581
Sr 0.469 0.269 0.469
Sr 0.964 0.225 0.459
Sr 0.490 0.722 0.537
Sr 0.996 0.765 0.547
Sr 0.383 0.496 0.668
Sr 0.768 0.997 0.671
Sr 0.325 0.882 0.758
Sr 0.020 0.112 0.915
Sr 0.851 0.608 0.760
Sr 0.517 0.386 0.915
Sr 0.164 0.274 0.797
Sr 0.666 0.221 0.801
Sr 0.190 0.724 0.875
Sr 0.688 0.775 0.873
Ge 0.053 0.554 0.127
Ge 0.628 0.446 0.215
Ge 0.560 0.944 0.128
Ge 0.124 0.054 0.213
Ge 0.731 0.548 0.459
Ge 0.228 0.441 0.547
Ge 0.222 0.941 0.461
Ge 0.737 0.048 0.546
Ge 0.426 0.552 0.793
Ge 0.931 0.443 0.881
Ge 0.926 0.942 0.793
Ge 0.426 0.053 0.880
Cl 0.170 0.669 0.307
Cl 0.045 0.179 0.034
Cl 0.604 0.824 0.308
Cl 0.531 0.320 0.034
Cl 0.748 0.662 0.640
Cl 0.625 0.170 0.367
Cl 0.307 0.818 0.639
Cl 0.194 0.325 0.367
Cl 0.444 0.668 0.977
Cl 0.407 0.164 0.699
Cl 0.949 0.828 0.975
Cl 0.857 0.318 0.701
Sr has 5 or 6 Ge/Cl at 3.00–3.68 Å.
Volume 30.90 Å³/atom. Energy +4.0 meV/atom.
By those neighbours, the Sr polyhedra share corners, edges and faces with one another and form a three-dimensional network. All the bonds between cations and anions together form a three-dimensional network.

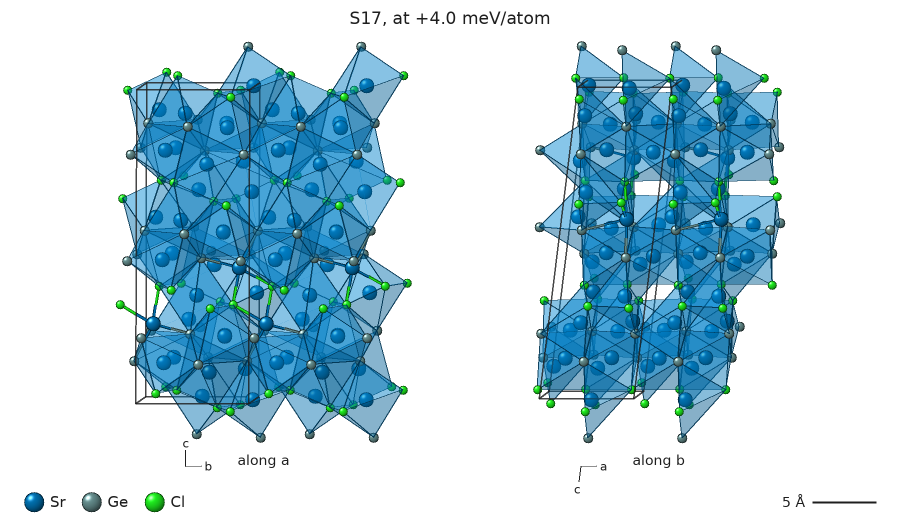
S17, at +4.0 meV/atom, seen along a (left) and along b (right), with its conventional cell outlined. Polyhedra are drawn round Sr where four to nine neighbours enclose it.

S18, with 54 atoms in the cell that was calculated:
P1; a 7.501, b 9.001, c 25.013, α 90.0, β 82.6, γ 90.0
Sr 0.527 0.776 0.872
Sr 0.553 0.223 0.798
Sr 0.703 0.388 0.912
Sr 0.885 0.887 0.755
Sr 0.027 0.724 0.872
Sr 0.053 0.276 0.798
Sr 0.385 0.613 0.755
Sr 0.202 0.112 0.912
Sr 0.422 0.008 0.667
Sr 0.922 0.492 0.667
Sr 0.238 0.779 0.539
Sr 0.265 0.222 0.461
Sr 0.411 0.388 0.576
Sr 0.590 0.887 0.423
Sr 0.738 0.721 0.539
Sr 0.765 0.278 0.460
Sr 0.088 0.613 0.423
Sr 0.911 0.112 0.576
Sr 0.101 0.000 0.333
Sr 0.595 0.501 0.333
Sr 0.877 0.724 0.206
Sr 0.915 0.276 0.128
Sr 0.165 0.386 0.244
Sr 0.125 0.886 0.090
Sr 0.377 0.776 0.206
Sr 0.415 0.224 0.128
Sr 0.626 0.613 0.090
Sr 0.666 0.114 0.244
Sr 0.683 0.000 0.001
Sr 0.188 0.500 0.001
Ge 0.291 0.946 0.790
Ge 0.290 0.445 0.877
Ge 0.792 0.554 0.790
Ge 0.790 0.055 0.877
Ge 0.000 0.945 0.457
Ge 0.002 0.444 0.543
Ge 0.500 0.556 0.457
Ge 0.502 0.056 0.543
Ge 0.684 0.945 0.124
Ge 0.609 0.445 0.210
Ge 0.183 0.555 0.124
Ge 0.109 0.055 0.210
Cl 0.233 0.823 0.970
Cl 0.293 0.333 0.694
Cl 0.730 0.677 0.970
Cl 0.793 0.167 0.694
Cl 0.941 0.821 0.636
Cl 0.068 0.323 0.363
Cl 0.441 0.679 0.636
Cl 0.565 0.177 0.363
Cl 0.593 0.824 0.303
Cl 0.702 0.323 0.031
Cl 0.097 0.676 0.303
Cl 0.204 0.176 0.031
Sr has 4 to 6 Ge/Cl at 3.00–3.58 Å.
Volume 31.01 Å³/atom. Energy +5.0 meV/atom.
By those neighbours, the Sr polyhedra share corners, edges and faces with one another and form a three-dimensional network. All the bonds between cations and anions together form a three-dimensional network.

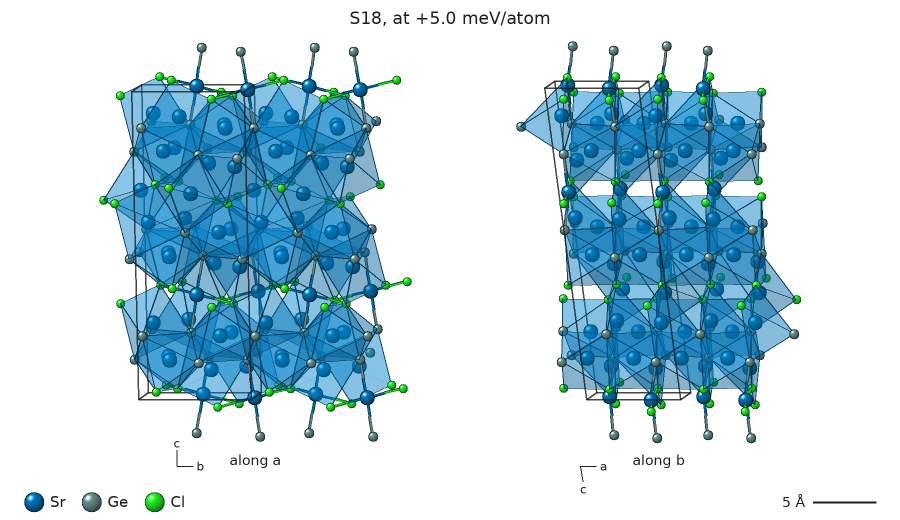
S18, at +5.0 meV/atom, seen along a (left) and along b (right), with its conventional cell outlined. Polyhedra are drawn round Sr where four to nine neighbours enclose it.

S19, with 36 atoms in the cell that was calculated:
P21/c; a 16.559, b 8.993, c 7.433, α 90.0, β 91.1, γ 90.0
Sr 4e 0.381 0.112 0.301
Sr 4e 0.116 0.889 0.303
Sr 4e 0.942 0.773 0.000
Sr 4e 0.750 0.493 0.699
Sr 4e 0.446 0.774 0.995
Ge 4e 0.935 0.444 0.763
Ge 4e 0.567 0.554 0.769
Cl 4e 0.710 0.331 0.307
Cl 4e 0.796 0.680 0.240
Sr has 5 or 6 Ge/Cl at 3.00–3.51 Å.
Volume 30.74 Å³/atom. Energy +5.7 meV/atom.
By those neighbours, the Sr polyhedra share corners, edges and faces with one another and form a three-dimensional network. All the bonds between cations and anions together form a three-dimensional network.

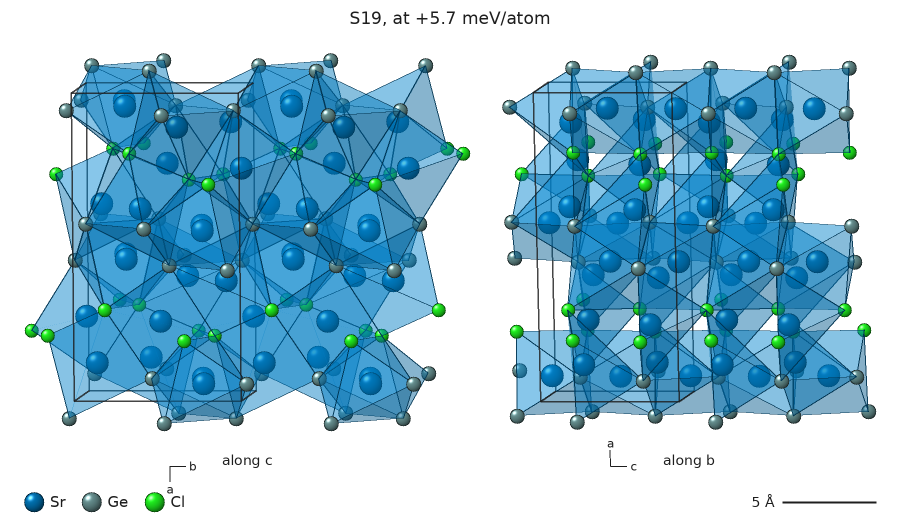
S19, at +5.7 meV/atom, seen along c (left) and along b (right), with its conventional cell outlined. Polyhedra are drawn round Sr.

S20, with 36 atoms in the cell that was calculated:
Pc; a 16.554, b 9.002, c 7.417, α 90.0, β 90.1, γ 90.0
Sr 2a 0.118 0.361 0.607
Sr 2a 0.383 0.862 0.118
Sr 2a 0.617 0.639 0.721
Sr 2a 0.883 0.137 0.211
Sr 2a 0.945 0.477 0.904
Sr 2a 0.558 0.977 0.419
Sr 2a 0.057 0.977 0.411
Sr 2a 0.445 0.477 0.924
Sr 2a 0.751 0.745 0.217
Sr 2a 0.251 0.253 0.109
Ge 2a 0.934 0.195 0.641
Ge 2a 0.566 0.695 0.156
Ge 2a 0.066 0.695 0.673
Ge 2a 0.434 0.195 0.186
Cl 2a 0.705 0.930 0.670
Cl 2a 0.205 0.928 0.167
Cl 2a 0.791 0.421 0.113
Cl 2a 0.292 0.578 0.209
Sr has 5 or 6 Ge/Cl at 3.02–3.46 Å.
Volume 30.70 Å³/atom. Energy +5.8 meV/atom.
By those neighbours, the Sr polyhedra share corners, edges and faces with one another and form a three-dimensional network. All the bonds between cations and anions together form a three-dimensional network.

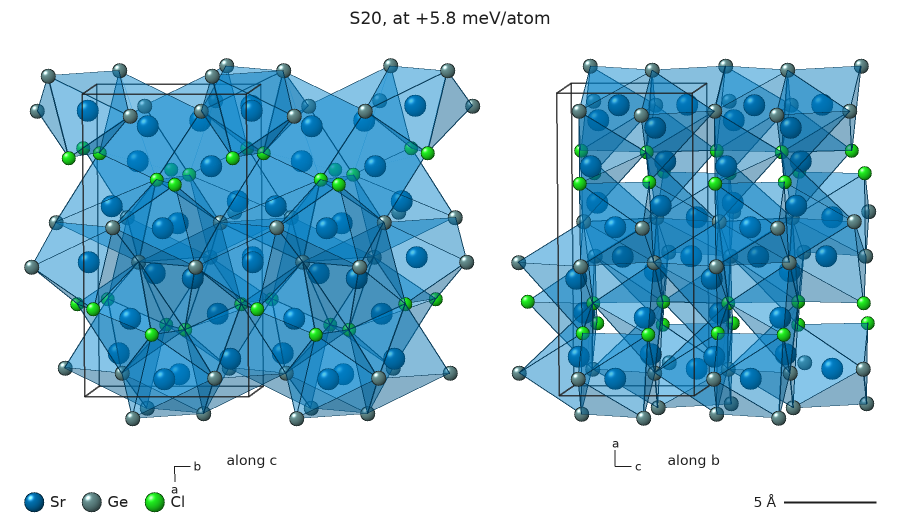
S20, at +5.8 meV/atom, seen along c (left) and along b (right), with its conventional cell outlined. Polyhedra are drawn round Sr.

S21, with 36 atoms in the cell that was calculated:
Pbcn; a 9.009, b 7.399, c 16.557, α 90.0, β 90.0, γ 90.0
Sr 8d 0.112 0.801 0.883
Sr 8d 0.728 0.996 0.944
Sr 4c 0.500 0.193 0.250
Ge 8d 0.445 0.265 0.434
Cl 8d 0.325 0.775 0.206
Sr has 4 to 6 Ge/Cl at 3.03–3.44 Å.
Volume 30.66 Å³/atom. Energy +5.9 meV/atom.

S22, with 36 atoms in the cell that was calculated:
P2; a 9.026, b 7.479, c 16.516, α 90.0, β 90.0, γ 90.0
Sr 2e 0.114 0.706 0.366
Sr 2e 0.386 0.206 0.366
Sr 2e 0.386 0.810 0.866
Sr 2e 0.776 0.006 0.809
Sr 2e 0.276 0.510 0.692
Sr 2e 0.224 0.010 0.691
Sr 2e 0.724 0.506 0.808
Sr 1c 0.500 0.286 0.000
Sr 1b 0.000 0.233 0.500
Sr 2e 0.114 0.309 0.866
Sr 1d 0.500 0.732 0.500
Sr 1a 0.000 0.784 0.000
Ge 2e 0.445 0.239 0.814
Ge 2e 0.945 0.276 0.686
Ge 2e 0.445 0.776 0.314
Ge 2e 0.945 0.740 0.186
Cl 2e 0.324 0.761 0.045
Cl 2e 0.823 0.752 0.455
Cl 2e 0.324 0.252 0.545
Cl 2e 0.823 0.263 0.955
Sr has 4 to 6 Ge/Cl at 3.02–3.46 Å.
Volume 30.97 Å³/atom. Energy +6.0 meV/atom.

S23, with 36 atoms in the cell that was calculated:
P1; a 7.451, b 9.023, c 16.525, α 90.0, β 89.7, γ 90.0
Sr 0.306 0.390 0.386
Sr 0.805 0.116 0.386
Sr 0.301 0.616 0.119
Sr 0.198 0.116 0.885
Sr 0.002 0.728 0.944
Sr 0.495 0.229 0.059
Sr 0.994 0.277 0.059
Sr 0.502 0.778 0.944
Sr 0.717 0.003 0.752
Sr 0.794 0.501 0.252
Sr 0.698 0.390 0.885
Sr 0.801 0.890 0.119
Sr 0.702 0.616 0.618
Sr 0.002 0.729 0.444
Sr 0.502 0.777 0.444
Sr 0.006 0.277 0.560
Sr 0.505 0.228 0.560
Sr 0.202 0.890 0.618
Sr 0.293 0.005 0.252
Sr 0.217 0.503 0.752
Ge 0.766 0.058 0.937
Ge 0.731 0.558 0.067
Ge 0.770 0.948 0.567
Ge 0.738 0.448 0.437
Ge 0.238 0.058 0.437
Ge 0.270 0.558 0.567
Ge 0.231 0.948 0.067
Ge 0.266 0.448 0.937
Cl 0.253 0.179 0.707
Cl 0.255 0.681 0.297
Cl 0.253 0.826 0.797
Cl 0.226 0.329 0.208
Cl 0.727 0.177 0.208
Cl 0.753 0.679 0.797
Cl 0.756 0.825 0.297
Cl 0.753 0.326 0.707
Sr has 4 to 6 Ge/Cl at 3.02–3.46 Å.
Volume 30.86 Å³/atom. Energy +6.0 meV/atom.

S24, with 18 atoms in the cell that was calculated:
Aea2; a 9.030, b 16.650, c 7.323, α 90.0, β 90.0, γ 90.0
Sr 8b 0.753 0.192 0.521
Sr 8b 0.386 0.134 0.259
Sr 4a 0.000 0.000 0.227
Ge 8b 0.947 0.315 0.772
Cl 8b 0.824 0.043 0.808
Sr has 5 or 6 Ge/Cl at 3.01–3.70 Å.
Volume 30.58 Å³/atom. Energy +9.5 meV/atom.

S25, with 18 atoms in the cell that was calculated:
Cmce; a 7.360, b 16.610, c 9.061, α 90.0, β 90.0, γ 90.0
Sr 4b 0.000 0.000 0.500
Sr 8f 0.000 0.866 0.885
Sr 8e 0.750 0.809 0.250
Ge 8f 0.000 0.814 0.553
Cl 8f 0.000 0.545 0.676
Sr has 4 or 6 Ge/Cl at 3.02–3.36 Å.
Volume 30.77 Å³/atom. Energy +9.7 meV/atom.

S26, with 36 atoms in the cell that was calculated:
P212121; a 7.361, b 9.054, c 16.609, α 90.0, β 90.0, γ 90.0
Sr 4a 0.994 0.500 0.441
Sr 4a 0.239 0.135 0.384
Sr 4a 0.494 0.499 0.441
Sr 4a 0.244 0.365 0.116
Sr 4a 0.282 0.749 0.250
Ge 4a 0.242 0.803 0.435
Ge 4a 0.745 0.197 0.435
Cl 4a 0.252 0.426 0.295
Cl 4a 0.223 0.924 0.706
Sr has 4 to 6 Ge/Cl at 3.02–3.72 Å (uncounted ones from 3.68).
Volume 30.75 Å³/atom. Energy +9.8 meV/atom.

S27, with 54 atoms in the cell that was calculated:
P1; a 9.300, b 11.747, c 16.531, α 92.0, β 97.9, γ 107.5
Sr 0.643 0.412 0.041
Sr 0.798 0.538 0.416
Sr 0.562 0.052 0.303
Sr 0.810 0.756 0.088
Sr 0.153 0.068 0.151
Sr 0.148 0.589 0.148
Sr 0.748 0.111 0.010
Sr 0.481 0.397 0.223
Sr 0.331 0.074 0.938
Sr 0.837 0.287 0.228
Sr 0.989 0.082 0.376
Sr 0.137 0.200 0.751
Sr 0.901 0.720 0.634
Sr 0.150 0.428 0.420
Sr 0.503 0.727 0.506
Sr 0.494 0.250 0.498
Sr 0.084 0.775 0.350
Sr 0.815 0.071 0.556
Sr 0.655 0.747 0.277
Sr 0.175 0.958 0.563
Sr 0.318 0.750 0.710
Sr 0.474 0.872 0.089
Sr 0.227 0.372 0.967
Sr 0.503 0.095 0.759
Sr 0.824 0.403 0.830
Sr 0.827 0.904 0.834
Sr 0.412 0.440 0.683
Sr 0.157 0.729 0.893
Sr 0.992 0.415 0.604
Sr 0.497 0.616 0.894
Ge 0.495 0.165 0.124
Ge 0.848 0.563 0.225
Ge 0.790 0.266 0.417
Ge 0.477 0.322 0.859
Ge 0.830 0.839 0.458
Ge 0.180 0.232 0.560
Ge 0.128 0.928 0.757
Ge 0.820 0.994 0.193
Ge 0.156 0.499 0.788
Ge 0.515 0.890 0.899
Ge 0.452 0.591 0.085
Ge 0.149 0.659 0.524
Cl 0.833 0.650 0.920
Cl 0.351 0.803 0.259
Cl 0.937 0.376 0.017
Cl 0.455 0.542 0.365
Cl 0.298 0.023 0.396
Cl 0.702 0.264 0.654
Cl 0.632 0.508 0.561
Cl 0.843 0.156 0.819
Cl 0.513 0.952 0.609
Cl 0.048 0.099 0.982
Cl 0.621 0.700 0.714
Cl 0.136 0.827 0.063
Sr has 4 to 6 Ge/Cl at 2.91–3.58 Å (uncounted ones from 3.65).
Volume 31.50 Å³/atom. Energy +13.0 meV/atom.

S28, with 54 atoms in the cell that was calculated:
P1; a 9.312, b 11.752, c 16.496, α 92.1, β 97.7, γ 107.4
Sr 0.655 0.411 0.039
Sr 0.805 0.538 0.414
Sr 0.558 0.049 0.299
Sr 0.822 0.753 0.088
Sr 0.149 0.080 0.146
Sr 0.162 0.561 0.161
Sr 0.741 0.103 0.014
Sr 0.492 0.397 0.220
Sr 0.327 0.063 0.939
Sr 0.832 0.283 0.226
Sr 0.983 0.078 0.375
Sr 0.152 0.191 0.749
Sr 0.899 0.711 0.631
Sr 0.153 0.424 0.416
Sr 0.499 0.729 0.495
Sr 0.501 0.252 0.495
Sr 0.083 0.776 0.344
Sr 0.820 0.062 0.560
Sr 0.658 0.744 0.272
Sr 0.177 0.948 0.562
Sr 0.323 0.737 0.707
Sr 0.468 0.860 0.086
Sr 0.239 0.370 0.965
Sr 0.502 0.083 0.759
Sr 0.832 0.388 0.830
Sr 0.834 0.904 0.831
Sr 0.433 0.427 0.683
Sr 0.161 0.717 0.891
Sr 0.002 0.407 0.603
Sr 0.511 0.612 0.892
Ge 0.495 0.163 0.122
Ge 0.857 0.562 0.225
Ge 0.791 0.261 0.417
Ge 0.485 0.310 0.860
Ge 0.832 0.836 0.455
Ge 0.186 0.223 0.555
Ge 0.133 0.916 0.755
Ge 0.815 0.989 0.190
Ge 0.167 0.486 0.787
Ge 0.522 0.885 0.897
Ge 0.459 0.587 0.083
Ge 0.151 0.653 0.521
Cl 0.842 0.622 0.929
Cl 0.349 0.800 0.255
Cl 0.949 0.364 0.025
Cl 0.446 0.549 0.354
Cl 0.162 0.321 0.238
Cl 0.687 0.307 0.657
Cl 0.610 0.519 0.546
Cl 0.832 0.129 0.764
Cl 0.515 0.947 0.607
Cl 0.038 0.108 0.964
Cl 0.634 0.684 0.724
Cl 0.138 0.853 0.046
Sr has 4 to 6 Ge/Cl at 2.90–3.55 Å.
Volume 31.52 Å³/atom. Energy +13.6 meV/atom.

S29, with 54 atoms in the cell that was calculated:
P1; a 9.276, b 11.746, c 16.516, α 92.0, β 97.8, γ 107.1
Sr 0.666 0.404 0.041
Sr 0.815 0.520 0.418
Sr 0.574 0.041 0.301
Sr 0.824 0.749 0.085
Sr 0.174 0.052 0.168
Sr 0.171 0.568 0.165
Sr 0.756 0.096 0.016
Sr 0.491 0.392 0.222
Sr 0.329 0.062 0.944
Sr 0.850 0.278 0.229
Sr 0.995 0.067 0.378
Sr 0.151 0.185 0.756
Sr 0.902 0.688 0.635
Sr 0.182 0.412 0.426
Sr 0.495 0.723 0.492
Sr 0.511 0.230 0.504
Sr 0.088 0.758 0.350
Sr 0.832 0.041 0.562
Sr 0.669 0.736 0.271
Sr 0.178 0.930 0.563
Sr 0.325 0.728 0.708
Sr 0.474 0.858 0.085
Sr 0.242 0.369 0.969
Sr 0.488 0.069 0.760
Sr 0.830 0.387 0.822
Sr 0.825 0.909 0.816
Sr 0.424 0.423 0.680
Sr 0.164 0.713 0.892
Sr 0.009 0.390 0.606
Sr 0.518 0.605 0.892
Ge 0.505 0.160 0.124
Ge 0.856 0.552 0.227
Ge 0.805 0.246 0.426
Ge 0.491 0.304 0.860
Ge 0.833 0.815 0.456
Ge 0.194 0.203 0.563
Ge 0.127 0.905 0.753
Ge 0.824 0.981 0.192
Ge 0.173 0.481 0.790
Ge 0.529 0.880 0.896
Ge 0.464 0.586 0.083
Ge 0.153 0.637 0.526
Cl 0.850 0.603 0.936
Cl 0.311 0.831 0.233
Cl 0.970 0.348 0.056
Cl 0.381 0.582 0.322
Cl 0.182 0.279 0.268
Cl 0.726 0.412 0.651
Cl 0.523 0.480 0.491
Cl 0.814 0.146 0.731
Cl 0.516 0.937 0.607
Cl 0.027 0.120 0.928
Cl 0.627 0.678 0.711
Cl 0.133 0.861 0.035
Sr has 4 to 6 Ge/Cl at 2.91–3.59 Å.
Volume 31.46 Å³/atom. Energy +13.7 meV/atom.

S30, with 54 atoms in the cell that was calculated:
P1; a 9.338, b 11.752, c 16.429, α 92.1, β 97.7, γ 107.4
Sr 0.663 0.404 0.040
Sr 0.815 0.520 0.418
Sr 0.564 0.044 0.298
Sr 0.827 0.747 0.087
Sr 0.156 0.071 0.150
Sr 0.175 0.556 0.169
Sr 0.747 0.097 0.014
Sr 0.494 0.394 0.222
Sr 0.329 0.056 0.940
Sr 0.842 0.278 0.230
Sr 0.987 0.064 0.375
Sr 0.156 0.184 0.753
Sr 0.902 0.687 0.635
Sr 0.185 0.410 0.425
Sr 0.500 0.722 0.496
Sr 0.516 0.227 0.509
Sr 0.087 0.760 0.347
Sr 0.834 0.043 0.562
Sr 0.665 0.738 0.272
Sr 0.174 0.929 0.563
Sr 0.321 0.725 0.709
Sr 0.472 0.854 0.085
Sr 0.244 0.365 0.967
Sr 0.493 0.067 0.759
Sr 0.835 0.384 0.828
Sr 0.830 0.905 0.821
Sr 0.428 0.424 0.679
Sr 0.164 0.709 0.893
Sr 0.012 0.392 0.605
Sr 0.517 0.604 0.893
Ge 0.499 0.160 0.123
Ge 0.857 0.553 0.226
Ge 0.803 0.246 0.425
Ge 0.493 0.301 0.859
Ge 0.834 0.815 0.457
Ge 0.194 0.204 0.560
Ge 0.128 0.903 0.754
Ge 0.819 0.983 0.190
Ge 0.174 0.478 0.790
Ge 0.528 0.878 0.895
Ge 0.463 0.583 0.082
Ge 0.156 0.638 0.525
Cl 0.846 0.609 0.930
Cl 0.334 0.814 0.243
Cl 0.960 0.353 0.039
Cl 0.397 0.572 0.328
Cl 0.170 0.300 0.249
Cl 0.731 0.407 0.656
Cl 0.530 0.480 0.501
Cl 0.821 0.138 0.739
Cl 0.513 0.958 0.594
Cl 0.035 0.107 0.948
Cl 0.622 0.685 0.700
Cl 0.139 0.854 0.041
Sr has 4 to 6 Ge/Cl at 2.91–3.56 Å (uncounted ones from 3.58).
Volume 31.47 Å³/atom. Energy +13.9 meV/atom.

S31, with 36 atoms in the cell that was calculated:
P212121; a 8.952, b 9.085, c 13.351, α 90.0, β 90.0, γ 90.0
Sr 4a 0.963 0.366 0.104
Sr 4a 0.801 0.730 0.170
Sr 4a 0.311 0.127 0.628
Sr 4a 0.346 0.529 0.037
Sr 4a 0.928 0.898 0.687
Ge 4a 0.982 0.164 0.536
Ge 4a 0.409 0.437 0.782
Cl 4a 0.133 0.065 0.837
Cl 4a 0.789 0.281 0.908
Sr has 5 or 6 Ge/Cl at 2.96–3.59 Å.
Volume 30.16 Å³/atom. Energy +18.2 meV/atom.

S32, with 36 atoms in the cell that was calculated:
P1; a 8.853, b 8.998, c 14.620, α 78.9, β 89.6, γ 89.4
Sr 0.483 0.044 0.369
Sr 0.984 0.451 0.154
Sr 0.158 0.091 0.179
Sr 0.656 0.403 0.339
Sr 0.770 0.861 0.139
Sr 0.270 0.639 0.378
Sr 0.376 0.641 0.094
Sr 0.881 0.842 0.431
Sr 0.047 0.212 0.410
Sr 0.545 0.281 0.113
Sr 0.475 0.520 0.856
Sr 0.972 0.963 0.667
Sr 0.142 0.599 0.666
Sr 0.636 0.876 0.854
Sr 0.766 0.390 0.621
Sr 0.232 0.107 0.883
Sr 0.373 0.146 0.608
Sr 0.874 0.349 0.915
Sr 0.040 0.704 0.909
Sr 0.541 0.784 0.614
Ge 0.706 0.595 0.027
Ge 0.212 0.899 0.500
Ge 0.818 0.134 0.246
Ge 0.318 0.361 0.275
Ge 0.710 0.110 0.528
Ge 0.212 0.373 0.992
Ge 0.812 0.638 0.745
Ge 0.312 0.845 0.779
Cl 0.102 0.838 0.079
Cl 0.603 0.645 0.447
Cl 0.910 0.645 0.288
Cl 0.429 0.868 0.216
Cl 0.026 0.490 0.497
Cl 0.090 0.258 0.701
Cl 0.909 0.032 0.882
Cl 0.437 0.444 0.659
Sr has 4 to 6 Ge/Cl at 2.88–3.50 Å (uncounted ones from 3.57).
Volume 31.75 Å³/atom. Energy +18.5 meV/atom.

S33, with 54 atoms in the cell that was calculated:
P1; a 7.744, b 12.653, c 18.794, α 103.7, β 92.5, γ 105.8
Sr 0.958 0.514 0.876
Sr 0.643 0.672 0.219
Sr 0.047 0.483 0.128
Sr 0.368 0.327 0.781
Sr 0.919 0.820 0.960
Sr 0.599 0.228 0.051
Sr 0.075 0.182 0.031
Sr 0.400 0.778 0.939
Sr 0.149 0.830 0.161
Sr 0.478 0.508 0.002
Sr 0.633 0.856 0.538
Sr 0.306 0.002 0.883
Sr 0.719 0.817 0.788
Sr 0.029 0.678 0.448
Sr 0.594 0.157 0.625
Sr 0.278 0.557 0.726
Sr 0.755 0.514 0.706
Sr 0.079 0.118 0.601
Sr 0.814 0.160 0.825
Sr 0.178 0.837 0.664
Sr 0.287 0.180 0.201
Sr 0.976 0.352 0.548
Sr 0.416 0.171 0.453
Sr 0.688 0.998 0.115
Sr 0.263 0.496 0.303
Sr 0.955 0.903 0.388
Sr 0.428 0.862 0.365
Sr 0.727 0.441 0.276
Sr 0.529 0.510 0.503
Sr 0.899 0.191 0.338
Ge 0.952 0.327 0.727
Ge 0.424 0.414 0.143
Ge 0.057 0.676 0.273
Ge 0.579 0.587 0.859
Ge 0.630 0.673 0.390
Ge 0.095 0.745 0.807
Ge 0.722 0.004 0.935
Ge 0.260 0.931 0.522
Ge 0.277 0.992 0.057
Ge 0.776 0.085 0.471
Ge 0.402 0.345 0.606
Ge 0.900 0.254 0.188
Cl 0.342 0.254 0.922
Cl 0.175 0.634 0.028
Cl 0.729 0.755 0.086
Cl 0.896 0.349 0.970
Cl 0.914 0.605 0.584
Cl 0.857 0.969 0.691
Cl 0.414 0.083 0.751
Cl 0.484 0.709 0.637
Cl 0.732 0.362 0.416
Cl 0.306 0.299 0.355
Cl 0.164 0.493 0.456
Cl 0.233 0.017 0.301
Sr has 4 to 7 Ge/Cl at 2.84–3.69 Å.
Volume 31.66 Å³/atom. Energy +19.5 meV/atom.

S34, with 54 atoms in the cell that was calculated:
P1; a 8.952, b 11.820, c 17.146, α 93.8, β 100.8, γ 104.0
Sr 0.839 0.000 0.224
Sr 0.027 0.870 0.415
Sr 0.654 0.473 0.256
Sr 0.846 0.351 0.444
Sr 0.131 0.214 0.398
Sr 0.066 0.574 0.319
Sr 0.550 0.136 0.276
Sr 0.617 0.768 0.351
Sr 0.134 0.874 0.157
Sr 0.192 0.320 0.177
Sr 0.167 0.659 0.561
Sr 0.352 0.529 0.747
Sr 0.975 0.127 0.583
Sr 0.167 0.002 0.776
Sr 0.482 0.884 0.734
Sr 0.383 0.229 0.657
Sr 0.868 0.790 0.604
Sr 0.943 0.422 0.681
Sr 0.511 0.490 0.508
Sr 0.495 0.005 0.496
Sr 0.517 0.335 0.893
Sr 0.734 0.220 0.075
Sr 0.309 0.790 0.914
Sr 0.498 0.663 0.111
Sr 0.816 0.564 0.067
Sr 0.742 0.892 0.974
Sr 0.207 0.456 0.939
Sr 0.281 0.135 0.000
Sr 0.860 0.157 0.865
Sr 0.810 0.659 0.816
Ge 0.006 0.075 0.081
Ge 0.185 0.389 0.557
Ge 0.891 0.306 0.259
Ge 0.782 0.040 0.405
Ge 0.511 0.052 0.897
Ge 0.217 0.963 0.594
Ge 0.113 0.695 0.744
Ge 0.820 0.614 0.450
Ge 0.849 0.733 0.223
Ge 0.552 0.632 0.924
Ge 0.475 0.382 0.078
Ge 0.152 0.269 0.788
Cl 0.263 0.015 0.333
Cl 0.431 0.324 0.347
Cl 0.638 0.276 0.561
Cl 0.480 0.919 0.162
Cl 0.574 0.676 0.657
Cl 0.342 0.747 0.432
Cl 0.713 0.986 0.640
Cl 0.849 0.911 0.819
Cl 0.873 0.382 0.959
Cl 0.655 0.413 0.752
Cl 0.157 0.671 0.042
Cl 0.350 0.586 0.248
Sr has 3 to 6 Ge/Cl at 2.91–3.68 Å (uncounted ones from 3.66).
Volume 31.80 Å³/atom. Energy +19.8 meV/atom.

S35, with 54 atoms in the cell that was calculated:
P1; a 8.982, b 8.988, c 21.195, α 91.2, β 90.5, γ 90.5
Sr 0.266 0.461 0.823
Sr 0.882 0.590 0.872
Sr 0.729 0.234 0.850
Sr 0.492 0.815 0.857
Sr 0.017 0.959 0.979
Sr 0.214 0.589 0.985
Sr 0.380 0.232 0.980
Sr 0.804 0.072 0.675
Sr 0.636 0.442 0.687
Sr 0.114 0.087 0.808
Sr 0.278 0.087 0.485
Sr 0.893 0.253 0.524
Sr 0.735 0.884 0.516
Sr 0.503 0.468 0.487
Sr 0.030 0.702 0.705
Sr 0.225 0.268 0.648
Sr 0.399 0.874 0.621
Sr 0.790 0.717 0.350
Sr 0.617 0.073 0.362
Sr 0.118 0.720 0.478
Sr 0.278 0.743 0.156
Sr 0.889 0.915 0.194
Sr 0.725 0.549 0.187
Sr 0.489 0.142 0.166
Sr 0.012 0.305 0.326
Sr 0.221 0.907 0.323
Sr 0.394 0.559 0.305
Sr 0.782 0.383 0.020
Sr 0.611 0.745 0.037
Sr 0.111 0.390 0.138
Ge 0.554 0.506 0.913
Ge 0.159 0.783 0.858
Ge 0.050 0.290 0.932
Ge 0.948 0.365 0.738
Ge 0.563 0.188 0.574
Ge 0.073 0.961 0.598
Ge 0.949 0.019 0.406
Ge 0.448 0.787 0.435
Ge 0.559 0.851 0.241
Ge 0.060 0.617 0.264
Ge 0.943 0.689 0.074
Ge 0.444 0.452 0.101
Cl 0.643 0.022 0.954
Cl 0.338 0.578 0.683
Cl 0.756 0.926 0.794
Cl 0.425 0.198 0.762
Cl 0.184 0.412 0.522
Cl 0.695 0.742 0.644
Cl 0.344 0.272 0.373
Cl 0.826 0.555 0.476
Cl 0.165 0.118 0.216
Cl 0.684 0.388 0.315
Cl 0.345 0.960 0.057
Cl 0.818 0.223 0.149
Sr has 4 to 6 Ge/Cl at 2.89–3.63 Å (uncounted ones from 3.52).
Volume 31.67 Å³/atom. Energy +19.9 meV/atom.

The lowest state's formation energy from the elements is -1.297 eV per atom. It lies at +34.8 meV/atom against the lowest mixture of the competing phases that were tried. At 0 K in this potential, Sr5Ge2Cl2 is unstable against decomposition into SrCl2 and Sr2Ge. In this potential, at 100, 200, 300, 450, 600, 750 and 900 K Sr5Ge2Cl2 is unstable, and would split into Sr2Ge and SrCl2.
